# The vibrations of Sr5Ge2Cl2

The nominal charges in Sr5Ge2Cl2 are Sr +2, Ge -4 and Cl -1. These are the harmonic vibrations of its low states, in a learned interatomic potential.

## S1, at 0.0 meV/atom

Harmonic phonons, in a supercell of 72 atoms: the mean frequency is 3.39 THz and the highest 5.97 THz.
At the few wave vectors tested for instability, no mode lies below 0.3i THz.
The zero-point energy is 21.0 meV/atom. The vibrational free energy is -53.0 meV/atom at 300 K and -417.4 at 900 K, with entropies of 5.13 and 8.39 k per atom.

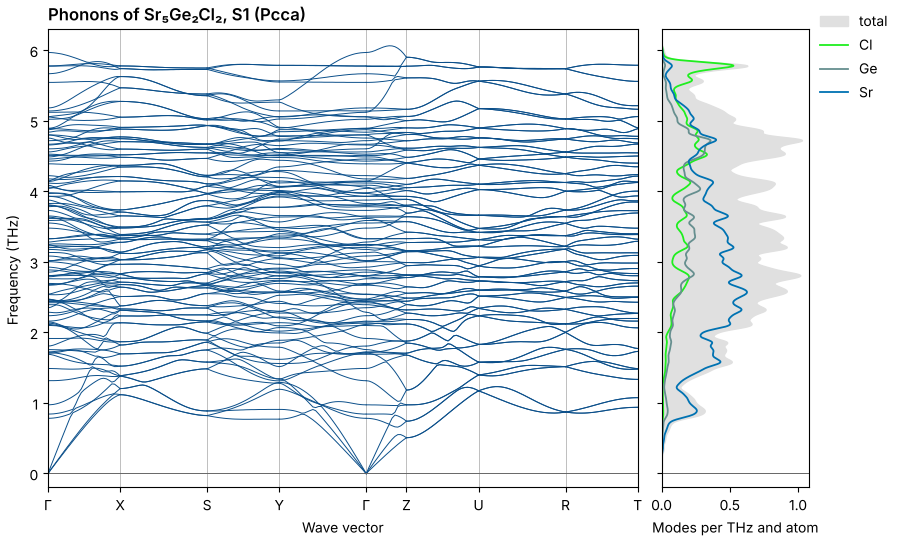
The phonon dispersion of S1, the lowest state, and its density of states by element, from finite displacements in a supercell of 288 atoms in the learned potential, with no splitting of longitudinal and transverse optical modes at Γ. No branch is imaginary. The top tenth of the frequency range, which ends near 6.0 THz, is 77% Cl and 16% Sr by kinetic energy, and the lowest 15% of the modes are 80% Sr.

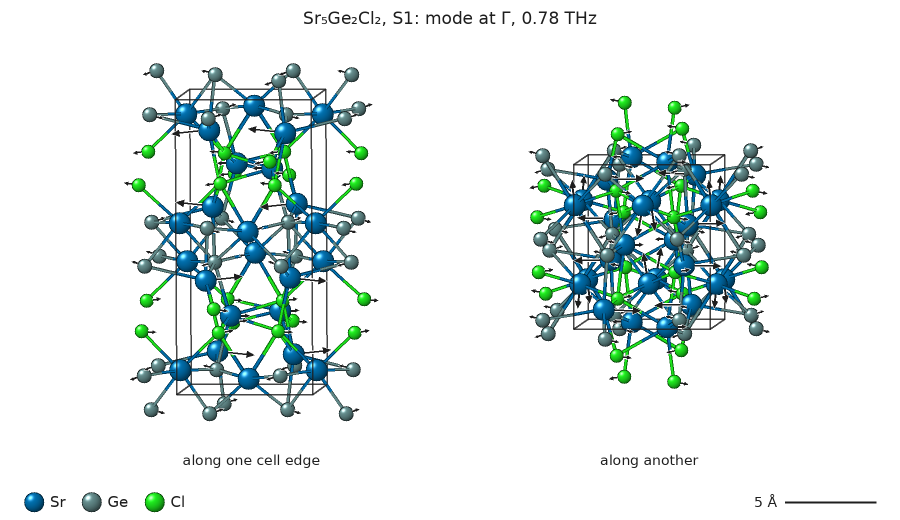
The lowest optical mode at Γ, in S1: 0.78 THz (26 cm⁻¹). By kinetic energy it is 93% Sr. The arrows give the atoms' displacements, much enlarged and seen along two edges of the cell. Those under 15% of the largest are left out.

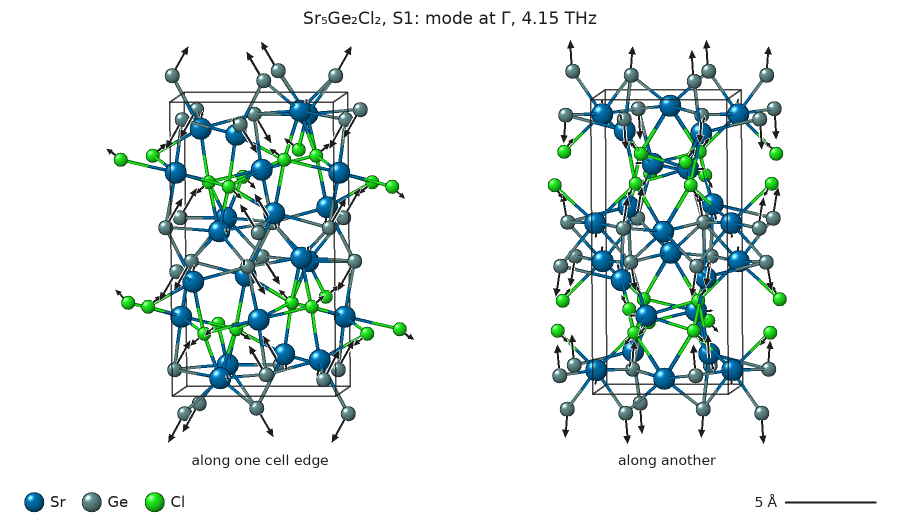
The mode at Γ in which Ge carries most of the motion, in S1: 4.15 THz (138 cm⁻¹). By kinetic energy it is 80% Ge and 11% Sr. The arrows give the atoms' displacements, much enlarged and seen along two edges of the cell. Those under 15% of the largest are left out.

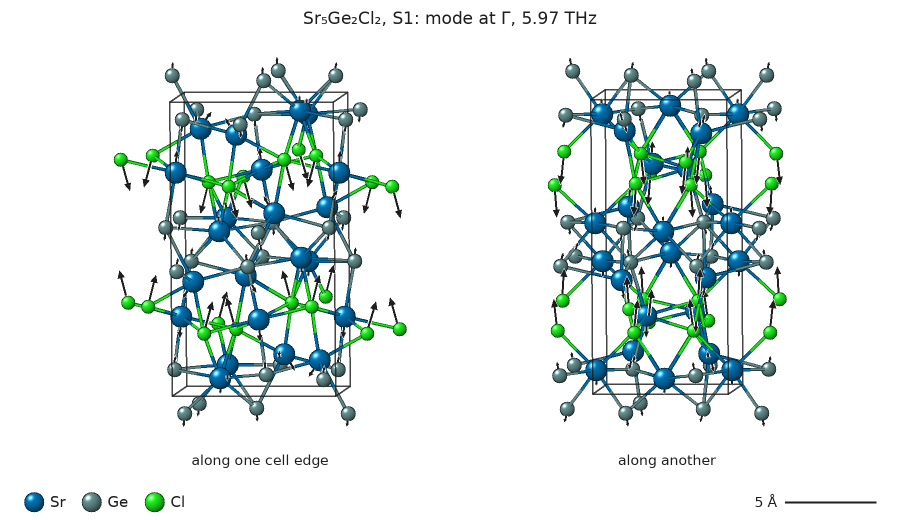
The highest mode at Γ, in S1: 5.97 THz (199 cm⁻¹). By kinetic energy it is 57% Cl and 36% Sr. The arrows give the atoms' displacements, much enlarged and seen along two edges of the cell. Those under 15% of the largest are left out.

## S2, at +1.3 meV/atom

Harmonic phonons, in a supercell of 72 atoms: the mean frequency is 3.38 THz and the highest 6.05 THz.
At the few wave vectors tested for instability, no mode lies below 0.3i THz.
The zero-point energy is 21.0 meV/atom. The vibrational free energy is -53.7 meV/atom at 300 K and -419.5 at 900 K, with entropies of 5.16 and 8.42 k per atom.

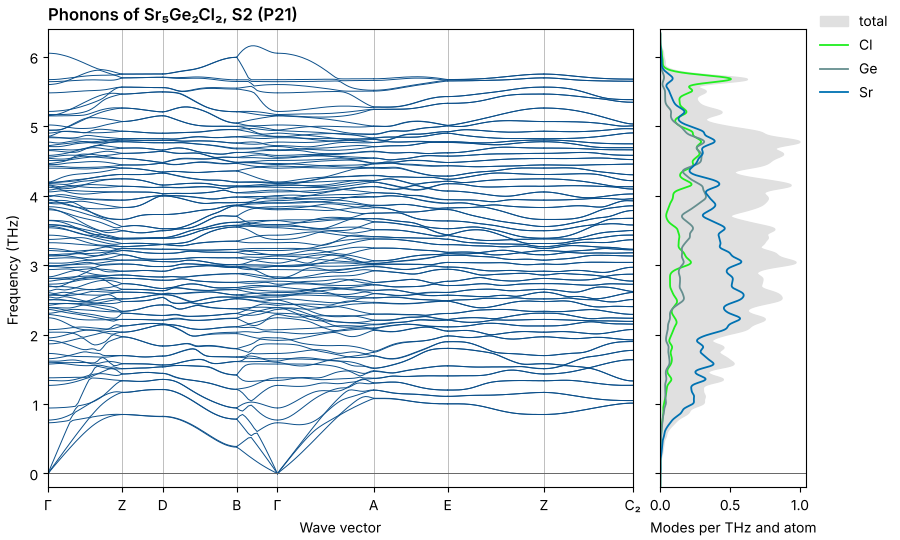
The phonon dispersion of S2, at +1.3 meV/atom, and its density of states by element, from finite displacements in a supercell of 288 atoms in the learned potential, with no splitting of longitudinal and transverse optical modes at Γ. No branch is imaginary. The top tenth of the frequency range, which ends near 6.1 THz, is 77% Cl and 17% Sr by kinetic energy, and the lowest 15% of the modes are 72% Sr and 15% Cl.

## S3, at +1.3 meV/atom

Harmonic phonons, in a supercell of 72 atoms: the mean frequency is 3.37 THz and the highest 6.08 THz.
At the few wave vectors tested for instability, no mode lies below 0.3i THz.
The zero-point energy is 20.9 meV/atom. The vibrational free energy is -53.9 meV/atom at 300 K and -420.0 at 900 K, with entropies of 5.17 and 8.43 k per atom.

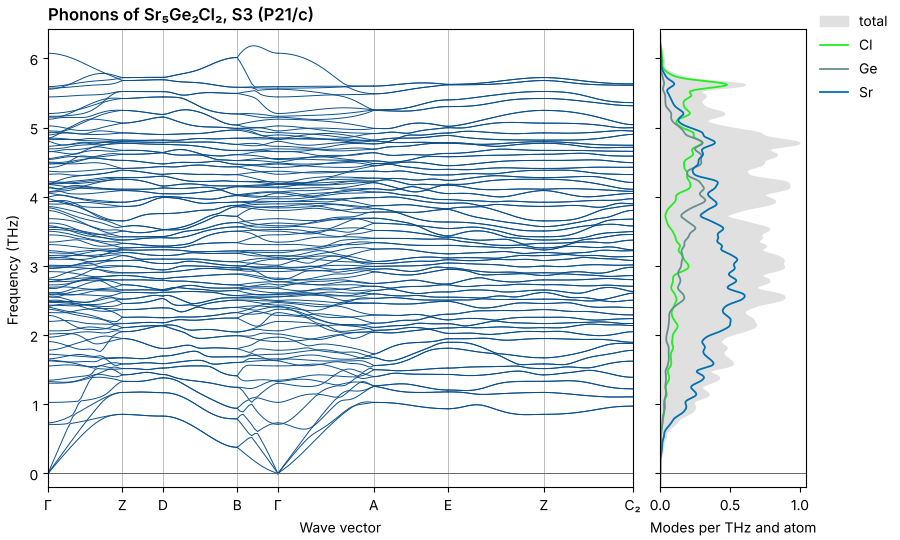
The phonon dispersion of S3, at +1.3 meV/atom, and its density of states by element, from finite displacements in a supercell of 288 atoms in the learned potential, with no splitting of longitudinal and transverse optical modes at Γ. No branch is imaginary. The top tenth of the frequency range, which ends near 6.2 THz, is 74% Cl and 20% Sr by kinetic energy, and the lowest 15% of the modes are 72% Sr and 15% Cl.
